# Field gradients at the nuclei: CaTi2V4O15, polymorph S12

The nominal charges in CaTi2V4O15 are Ca +2, Ti +4, V +5 and O -2.

A nucleus with a spin above 1/2 isn't spherical, so its energy depends on its direction in the gradient of the electric field at its site. That gradient is a traceless tensor, zero at a cubic site, and comes mostly from the atom's own p and d electrons close to the nucleus. It is therefore a sensitive mark of how a site is bonded. Its principal values are ordered so that |Vxx| ≤ |Vyy| ≤ |Vzz|, and it is described by Vzz and the asymmetry η = |Vxx − Vyy|/|Vzz|. The sign of Vzz means little where η is near 1.

VASP finds the tensor from the all-electron density that the PAW method rebuilds inside each atom. The structures are held as they were relaxed in r²SCAN+rVV10, and the dispersion term, which hardly touches the density, is left out here. Each run is made in r²SCAN and again in LAK, a meta-GGA of another design, and the difference is the error bar. Each functional has its own zero of total energy, so the two energies can't be compared. The bar shows how far a value hangs on the functional, and leaves out the error of the structure, vibrations and spin–orbit coupling. Like atoms' values are averaged. A gradient under 0.005×10²¹ V/m² is within the numerical noise, and gets no η or coupling.

The coupling C_Q = eQVzz/h sets the levels of H = h C_Q [3Iz² − I(I + 1) + η(Ix² − Iy²)]/(4I(2I − 1)), whose transitions in no magnetic field are the lines of quadrupole resonance. Nuclear constants, which are inputs: ¹⁷O, spin 5/2, Q = -25.6 mb; ⁴³Ca, spin 7/2, Q = -40.8 mb; ⁴⁹Ti, spin 7/2, Q = 247 mb; ⁵¹V, spin 7/2, Q = -52 mb.

Polymorph S12 has the space group C2 and 22 atoms in its cell.

For reference, CaV2O6, V2O5 and TiO2 are relaxed in the same way and put through the same calculation. They made up the lowest mixture of competing phases at 0 K in the learned potential of the structure search. DFT may favour another mixture, so a sample that split could hold other phases, with other spectra.

## CaTi2V4O15, polymorph S12

Within 0.02 Å its space group is C2, and its cell of 22 atoms has these vectors in Å, which fix x, y and z: a₁ = (0.0000, -5.3401, 0.0000); a₂ = (-7.5638, 2.6700, 0.0062); a₃ = (-2.8384, 2.6700, -7.7255). Each atom's number in VASP's tables for this cell (a supercell has its own), its site and its fractional coordinates are:

```
  1 O1    0.34197 0.79610 0.50381
  2 O2    0.07095 0.18630 0.05714
  3 O2    0.82751 0.81370 0.94286
  4 O3    0.21495 0.55726 0.82942
  5 O1    0.04206 0.20390 0.49619
  6 O4    0.51422 0.21394 0.42483
  7 O5    0.46690 0.50000 0.50000
  8 O3    0.82827 0.44274 0.17058
  9 O6    0.35858 0.95783 0.73549
 10 O6    0.66526 0.04217 0.26451
 11 O7    0.79616 0.25534 0.73871
 12 O8    0.29142 0.76463 0.17919
 13 O4    0.87544 0.78606 0.57517
 14 O7    0.80212 0.74466 0.26129
 15 O8    0.34760 0.23537 0.82081
 16 Ca1   0.61123 0.00000 0.00000
 17 Ti1   0.41838 0.24958 0.60236
 18 Ti1   0.56645 0.75042 0.39764
 19 V1    0.94068 0.69003 0.13975
 20 V2    0.20147 0.77563 0.66263
 21 V1    0.11090 0.30997 0.86025
 22 V2    0.76321 0.22437 0.33737
```

| Site | Atoms in the cell | Neighbours (within 1.2 times either atom's nearest, as they are or scaled by covalent radii, with no atom but hydrogen between; a cation among anions lists only those) |
| --- | --- | --- |
| O1 | 2 | 1 V at 1.69 Å; 1 Ti at 1.91 Å |
| O2 | 2 | 1 V at 1.62 Å; 1 Ca at 2.43 Å |
| O3 | 2 | 2 V at 1.76–1.80 Å |
| O4 | 2 | 1 V at 1.69 Å; 1 Ti at 1.91 Å |
| O5 | 1 | 2 Ti at 1.79 Å |
| O6 | 2 | 1 V at 1.69 Å; 1 Ti at 2.10 Å; 1 Ca at 2.37 Å |
| O7 | 2 | 1 V at 1.71 Å; 1 Ti at 1.99 Å; 1 Ca at 2.55 Å |
| O8 | 2 | 1 V at 1.73 Å; 1 Ti at 1.99 Å; 1 Ca at 2.44 Å |
| Ca1 | 1 | 8 O at 2.37–2.55 Å |
| Ti1 | 2 | 6 O at 1.79–2.10 Å |
| V1 | 2 | 4 O at 1.62–1.80 Å |
| V2 | 2 | 4 O at 1.69–1.76 Å |

The main run is in r²SCAN, on a 5×3×3 mesh of k-points. Its settings, its last cycles and its gradients are:

```
ENCUT = 600
LASPH = True
EDIFF = 4.4e-06
ISMEAR = 0
SIGMA = 0.03
METAGGA = R2SCAN
LEFG = True

       N       E                     dE             d eps       ncg     rms          rms(c)
DAV:   8    -0.259893367558E+03   -0.19367E-04   -0.32897E-04  8696   0.187E-01    0.186E-02
DAV:   9    -0.259893375174E+03   -0.76162E-05   -0.10757E-04  7088   0.102E-01    0.166E-02
DAV:  10    -0.259893376565E+03   -0.13912E-05   -0.36202E-05  5312   0.582E-02
   1 F= -.25989338E+03 E0= -.25989338E+03  d E =-.245733E-42

Electric field gradients (V/A^2)
---------------------------------------------------------------------
 ion       V_xx      V_yy      V_zz      V_xy      V_xz      V_yz
---------------------------------------------------------------------
   1     -15.907     9.960     5.947   -10.960     6.945   -18.468
   2       4.084    -7.008     2.924     0.237     4.348    -2.341
   3       4.086    -7.007     2.921    -0.260     4.350     2.342
   4      26.432   -21.843    -4.588    -2.811   -24.008     5.171
   5     -15.907     9.961     5.946    10.936     6.946    18.461
   6     -16.271    15.764     0.506    -9.218     0.777   -17.050
   7       4.318    -2.934    -1.383    -0.018    -6.357    -0.002
   8      26.433   -21.842    -4.592     2.791   -24.006    -5.176
   9      27.526   -26.895    -0.631     3.705     3.514     2.115
  10      27.526   -26.897    -0.630    -3.727     3.512    -2.112
  11      -1.013     9.712    -8.699     7.818     6.551    26.657
  12      -9.824    20.740   -10.916     9.524    11.929    17.470
  13     -16.269    15.763     0.506     9.198     0.775    17.040
  14      -1.014     9.710    -8.696    -7.832     6.551   -26.663
  15      -9.825    20.741   -10.916    -9.544    11.926   -17.476
  16      13.322     9.261   -22.583     0.000   -10.625     0.000
  17      -8.609    13.552    -4.943     5.108     9.731     1.487
  18      -8.609    13.554    -4.945    -5.091     9.732    -1.491
  19       7.025   -10.476     3.451    -1.160    10.893   -11.153
  20     -16.140     0.522    15.618     1.485    -8.152     2.628
  21       7.024   -10.476     3.452     1.175    10.891    11.152
  22     -16.142     0.521    15.621    -1.475    -8.150    -2.627
```

For an error bar it is repeated in LAK, on a 5×3×3 mesh of k-points. Its settings, its last cycles and its gradients are:

```
ENCUT = 600
LASPH = True
EDIFF = 4.4e-06
ISMEAR = 0
SIGMA = 0.03
METAGGA = LAK
LEFG = True

       N       E                     dE             d eps       ncg     rms          rms(c)
DAV:   9    -0.157196550661E+03   -0.26649E-04   -0.20857E-04  8016   0.133E-01    0.158E-02
DAV:  10    -0.157196554854E+03   -0.41924E-05   -0.70287E-05  6608   0.749E-02    0.636E-03
DAV:  11    -0.157196558039E+03   -0.31858E-05   -0.25420E-05  5088   0.507E-02
   1 F= -.15719656E+03 E0= -.15719656E+03  d E =-.249772E-38

Electric field gradients (V/A^2)
---------------------------------------------------------------------
 ion       V_xx      V_yy      V_zz      V_xy      V_xz      V_yz
---------------------------------------------------------------------
   1     -16.031     9.184     6.847   -10.555     6.798   -18.590
   2       1.822    -9.243     7.421    -0.043     2.478    -4.208
   3       1.823    -9.241     7.418     0.023     2.479     4.209
   4      24.634   -20.253    -4.380    -2.755   -22.852     5.026
   5     -16.031     9.185     6.846    10.534     6.799    18.585
   6     -16.707    16.940    -0.233    -8.977     0.320   -16.851
   7       4.266    -3.041    -1.225    -0.015    -6.554    -0.002
   8      24.635   -20.252    -4.383     2.738   -22.850    -5.030
   9      27.462   -26.069    -1.393     3.811     4.459     1.371
  10      27.463   -26.070    -1.393    -3.829     4.458    -1.369
  11      -0.215     9.262    -9.047     7.749     7.010    26.369
  12      -9.173    20.394   -11.221     8.622    11.711    16.437
  13     -16.706    16.939    -0.233     8.960     0.318    16.843
  14      -0.216     9.260    -9.043    -7.762     7.009   -26.373
  15      -9.174    20.395   -11.221    -8.639    11.709   -16.442
  16      13.252     9.563   -22.815    -0.000   -11.170     0.000
  17      -7.628    12.925    -5.298     4.891     8.901     1.531
  18      -7.628    12.928    -5.300    -4.870     8.901    -1.535
  19       5.604   -11.532     5.927    -1.134     9.658    -9.665
  20     -15.189     0.277    14.912     1.585    -7.524     2.607
  21       5.604   -11.533     5.929     1.152     9.656     9.664
  22     -15.191     0.276    14.915    -1.572    -7.523    -2.606
```

At Ti1, atom 17 of the table, the tensor's principal values are 1.57, 15.41 and -16.98 V/Å². As 1 V/Å² is 10²⁰ V/m², Vzz = -1.698×10²¹ V/m², and η = |0.157 − (1.541)|/1.698 = 0.81. Its coupling is C_Q = eQVzz/h = 0.02418 × (247) × (-1.698) = -10.140 MHz.

| Site | Atoms | Vzz (10²¹ V/m²) | η |
| --- | --- | --- | --- |
| O1 | 2 | +3.009 ± 0.013 | 0.32 ± <0.01 |
| O2 | 2 | +0.802 ± 0.225 | 0.91 ± 0.12 |
| O3 | 2 | +3.990 ± 0.230 | 0.20 ± 0.01 |
| O4 | 2 | +2.832 ± 0.031 | 0.40 ± 0.01 |
| O5 | 1 | +0.843 ± 0.019 | 0.30 ± 0.01 |
| O6 | 2 | +2.824 ± 0.019 | 0.93 ± 0.08 |
| O7 | 2 | +3.186 ± 0.043 | 0.74 ± 0.03 |
| O8 | 2 | +3.289 ± 0.151 | 0.43 ± 0.05 |
| Ca1 | 1 | -2.549 ± 0.050 | 0.27 ± 0.01 |
| Ti1 | 2 | -1.698 ± 0.128 | 0.81 ± 0.06 |
| V1 | 2 | +1.873 ± 0.115 | 0.87 ± 0.02 |
| V2 | 2 | -1.834 ± 0.111 | 0.95 ± 0.02 |

| Site | Nucleus | C_Q (MHz) | Lines with no applied or hyperfine field (MHz) |
| --- | --- | --- | --- |
| O1 | ¹⁷O | -1.86 ± 0.01 | 0.31, 0.55 |
| O2 | ¹⁷O | -0.496 ± 0.139 | 0.124, 0.133 |
| O3 | ¹⁷O | -2.47 ± 0.14 | 0.39, 0.74 |
| O4 | ¹⁷O | -1.75 ± 0.02 | 0.30, 0.51 |
| O5 | ¹⁷O | -0.522 ± 0.012 | 0.086, 0.154 |
| O6 | ¹⁷O | -1.75 ± 0.01 | 0.44, 0.47 |
| O7 | ¹⁷O | -1.97 ± 0.03 | 0.44, 0.54 |
| O8 | ¹⁷O | -2.04 ± 0.09 | 0.36, 0.59 |
| Ca1 | ⁴³Ca | +2.51 ± 0.05 | 0.22, 0.35, 0.53 |
| Ti1 | ⁴⁹Ti | -10.14 ± 0.77 | 1.67, 1.32, 2.02 |
| V1 | ⁵¹V | -2.36 ± 0.15 | 0.41, 0.31, 0.46 |
| V2 | ⁵¹V | +2.31 ± 0.14 | 0.42, 0.31, 0.45 |

## CaV2O6, a competing phase

Within 0.02 Å its space group is C2/m, and its cell of 9 atoms has these vectors in Å, which fix x, y and z: a₁ = (0.0000, -3.6299, 0.0000); a₂ = (-4.8897, 1.8149, 0.0306); a₃ = (1.7818, 0.0000, -6.8586). Each atom's number in VASP's tables for this cell (a supercell has its own), its site and its fractional coordinates are:

```
  1 O1    0.25564 0.51128 0.89954
  2 O1    0.74436 0.48871 0.10046
  3 O2    0.64839 0.29679 0.61976
  4 O3    0.92687 0.85374 0.78503
  5 O2    0.35161 0.70321 0.38024
  6 O3    0.07313 0.14626 0.21497
  7 Ca1   0.00000 0.00000 0.50000
  8 V1    0.77299 0.54598 0.83241
  9 V1    0.22701 0.45402 0.16759
```

| Site | Atoms in the cell | Neighbours (within 1.2 times either atom's nearest, as they are or scaled by covalent radii, with no atom but hydrogen between; a cation among anions lists only those) |
| --- | --- | --- |
| O1 | 2 | 3 V at 1.89–1.99 Å |
| O2 | 2 | 1 V at 1.68 Å; 2 Ca at 2.34 Å |
| O3 | 2 | 1 V at 1.62 Å; 1 Ca at 2.31 Å |
| Ca1 | 1 | 6 O at 2.31–2.34 Å |
| V1 | 2 | 5 O at 1.62–1.99 Å |

The main run is in r²SCAN, on a 7×5×4 mesh of k-points. Its settings, its last cycles and its gradients are:

```
ENCUT = 600
LASPH = True
EDIFF = 1.8e-06
ISMEAR = 0
SIGMA = 0.03
METAGGA = R2SCAN
LEFG = True

       N       E                     dE             d eps       ncg     rms          rms(c)
DAV:   8    -0.105719301581E+03    0.17022E-04   -0.20758E-04 11676   0.295E-01    0.238E-02
DAV:   9    -0.105719299774E+03    0.18068E-05   -0.15475E-05  9644   0.754E-02    0.127E-02
DAV:  10    -0.105719298791E+03    0.98379E-06   -0.26884E-06  6268   0.321E-02
   1 F= -.10571930E+03 E0= -.10571930E+03  d E =-.304613E-56

Electric field gradients (V/A^2)
---------------------------------------------------------------------
 ion       V_xx      V_yy      V_zz      V_xy      V_xz      V_yz
---------------------------------------------------------------------
   1     -43.168    45.103    -1.934    -0.009   -16.461     0.000
   2     -43.168    45.103    -1.934    -0.009   -16.461     0.000
   3     -17.497    19.413    -1.916    -0.008    22.800     0.001
   4       4.512    28.713   -33.225    -0.008    -4.718    -0.000
   5     -17.497    19.413    -1.916    -0.008    22.800     0.001
   6       4.512    28.713   -33.225    -0.008    -4.718    -0.000
   7      13.541   -11.062    -2.479    -0.001    13.991    -0.000
   8     -19.967    25.703    -5.736     0.004     4.371    -0.001
   9     -19.967    25.703    -5.736     0.004     4.371    -0.001
```

For an error bar it is repeated in LAK, on a 7×5×4 mesh of k-points. Its settings, its last cycles and its gradients are:

```
ENCUT = 600
LASPH = True
EDIFF = 1.8e-06
ISMEAR = 0
SIGMA = 0.03
METAGGA = LAK
LEFG = True

       N       E                     dE             d eps       ncg     rms          rms(c)
DAV:   9    -0.632165418985E+02    0.80658E-05   -0.43930E-05 10500   0.831E-02    0.108E-02
DAV:  10    -0.632165394191E+02    0.24793E-05   -0.24241E-06  5996   0.382E-02    0.502E-03
DAV:  11    -0.632165411928E+02   -0.17737E-05   -0.11541E-06  5964   0.313E-02
   1 F= -.63216541E+02 E0= -.63216541E+02  d E =-.104310E-57

Electric field gradients (V/A^2)
---------------------------------------------------------------------
 ion       V_xx      V_yy      V_zz      V_xy      V_xz      V_yz
---------------------------------------------------------------------
   1     -40.406    42.603    -2.197    -0.008   -15.562    -0.000
   2     -40.406    42.603    -2.197    -0.008   -15.562    -0.000
   3     -16.833    15.274     1.559    -0.007    23.040     0.001
   4       8.785    25.659   -34.445    -0.007    -5.047    -0.000
   5     -16.833    15.274     1.559    -0.007    23.040     0.001
   6       8.785    25.659   -34.445    -0.007    -5.047    -0.000
   7      13.874   -11.668    -2.206    -0.001    14.263    -0.000
   8     -16.826    23.600    -6.774     0.005     4.580    -0.001
   9     -16.826    23.600    -6.774     0.005     4.580    -0.001
```

At V1, atom 8 of the table, the tensor's principal values are -4.50, -21.20 and 25.70 V/Å². As 1 V/Å² is 10²⁰ V/m², Vzz = 2.570×10²¹ V/m², and η = |-0.450 − (-2.120)|/2.570 = 0.65. Its coupling is C_Q = eQVzz/h = 0.02418 × (-52) × (2.570) = -3.232 MHz.

| Site | Atoms | Vzz (10²¹ V/m²) | η |
| --- | --- | --- | --- |
| O1 | 2 | -4.893 ± 0.299 | 0.84 ± 0.01 |
| O2 | 2 | -3.380 ± 0.136 | 0.15 ± 0.09 |
| O3 | 2 | -3.381 ± 0.122 | 0.70 ± 0.23 |
| Ca1 | 1 | +2.165 ± 0.055 | 0.02 ± 0.03 |
| V1 | 2 | +2.570 ± 0.210 | 0.65 ± 0.07 |

| Site | Nucleus | C_Q (MHz) | Lines with no applied or hyperfine field (MHz) |
| --- | --- | --- | --- |
| O1 | ¹⁷O | +3.03 ± 0.19 | 0.72, 0.82 |
| O2 | ¹⁷O | +2.09 ± 0.08 | 0.32, 0.62 |
| O3 | ¹⁷O | +2.09 ± 0.08 | 0.45, 0.58 |
| Ca1 | ⁴³Ca | -2.14 ± 0.05 | 0.15, 0.31, 0.46 |
| V1 | ⁵¹V | -3.23 ± 0.26 | 0.45, 0.42, 0.66 |

## V2O5, a competing phase

Within 0.02 Å its space group is Pmmn, and its cell of 14 atoms has these vectors in Å, which fix x, y and z: a₁ = (-3.5365, 0.0000, 0.0000); a₂ = (0.0000, 0.0000, -4.2264); a₃ = (0.0000, -11.5605, 0.0000). Each atom's number in VASP's tables for this cell (a supercell has its own), its site and its fractional coordinates are:

```
  1 O1    0.50000 0.98455 0.14651
  2 O1    0.00000 0.01545 0.35349
  3 O1    0.50000 0.98455 0.85349
  4 O1    0.00000 0.01545 0.64651
  5 O2    0.50000 0.49651 0.31866
  6 O2    0.00000 0.50349 0.18134
  7 O2    0.50000 0.49651 0.68134
  8 O2    0.00000 0.50349 0.81866
  9 O3    0.50000 0.50533 0.00000
 10 O3    0.00000 0.49467 0.50000
 11 V1    0.50000 0.61126 0.14812
 12 V1    0.00000 0.38874 0.35188
 13 V1    0.50000 0.61126 0.85188
 14 V1    0.00000 0.38874 0.64812
```

| Site | Atoms in the cell | Neighbours (within 1.2 times either atom's nearest, as they are or scaled by covalent radii, with no atom but hydrogen between; a cation among anions lists only those) |
| --- | --- | --- |
| O1 | 4 | 1 V at 1.58 Å |
| O2 | 4 | 3 V at 1.87–2.03 Å |
| O3 | 2 | 2 V at 1.77 Å |
| V1 | 4 | 5 O at 1.58–2.03 Å |

The main run is in r²SCAN, on a 7×6×2 mesh of k-points. Its settings, its last cycles and its gradients are:

```
ENCUT = 600
LASPH = True
EDIFF = 2.8e-06
ISMEAR = 0
SIGMA = 0.03
METAGGA = R2SCAN
LEFG = True

       N       E                     dE             d eps       ncg     rms          rms(c)
DAV:   9    -0.159244023797E+03    0.43813E-03   -0.54743E-04  8560   0.523E-01    0.652E-02
DAV:  10    -0.159244031582E+03   -0.77859E-05   -0.18158E-04  7952   0.103E-01    0.426E-02
DAV:  11    -0.159244032424E+03   -0.84140E-06   -0.25255E-05  5896   0.541E-02
   1 F= -.15924403E+03 E0= -.15924403E+03  d E =-.293405E-56

Electric field gradients (V/A^2)
---------------------------------------------------------------------
 ion       V_xx      V_yy      V_zz      V_xy      V_xz      V_yz
---------------------------------------------------------------------
   1       7.693    -0.041    -7.653     0.000     0.000     3.326
   2       7.693    -0.041    -7.653     0.000     0.000     3.326
   3       7.693    -0.041    -7.653     0.000     0.000    -3.326
   4       7.693    -0.041    -7.653     0.000    -0.000    -3.326
   5      46.747     6.507   -53.254     0.000    -0.000    -7.896
   6      46.747     6.507   -53.254    -0.000     0.000    -7.896
   7      46.747     6.507   -53.254    -0.000     0.000     7.896
   8      46.747     6.507   -53.254    -0.000    -0.000     7.896
   9      30.304    33.636   -63.940    -0.000     0.000    -0.000
  10      30.304    33.636   -63.940     0.000     0.000     0.000
  11      -2.287     5.036    -2.750    -0.000    -0.000    -7.150
  12      -2.287     5.036    -2.750     0.000    -0.000    -7.150
  13      -2.287     5.036    -2.750     0.000     0.000     7.150
  14      -2.287     5.036    -2.750     0.000     0.000     7.150
```

For an error bar it is repeated in LAK, on a 7×6×2 mesh of k-points. Its settings, its last cycles and its gradients are:

```
ENCUT = 600
LASPH = True
EDIFF = 2.8e-06
ISMEAR = 0
SIGMA = 0.03
METAGGA = LAK
LEFG = True

       N       E                     dE             d eps       ncg     rms          rms(c)
DAV:  10    -0.949519400253E+02    0.12162E-04   -0.31782E-05  6336   0.791E-02    0.145E-02
DAV:  11    -0.949519370059E+02    0.30193E-05   -0.95731E-06  4424   0.590E-02    0.473E-03
DAV:  12    -0.949519370861E+02   -0.80167E-07   -0.42851E-06  3600   0.349E-02
   1 F= -.94951937E+02 E0= -.94951937E+02  d E =-.387171E-13

Electric field gradients (V/A^2)
---------------------------------------------------------------------
 ion       V_xx      V_yy      V_zz      V_xy      V_xz      V_yz
---------------------------------------------------------------------
   1       4.559    -3.048    -1.511     0.000    -0.000     2.940
   2       4.559    -3.048    -1.511    -0.000    -0.000     2.940
   3       4.559    -3.048    -1.511     0.000    -0.000    -2.940
   4       4.559    -3.048    -1.511    -0.000    -0.000    -2.940
   5      45.472     5.820   -51.292    -0.000    -0.000    -8.186
   6      45.472     5.820   -51.292    -0.000    -0.000    -8.186
   7      45.472     5.820   -51.292    -0.000    -0.000     8.186
   8      45.472     5.820   -51.292     0.000    -0.000     8.186
   9      28.571    33.440   -62.011     0.000     0.000    -0.000
  10      28.571    33.440   -62.011     0.000    -0.000     0.000
  11      -5.149     2.342     2.807    -0.000    -0.000    -6.935
  12      -5.149     2.342     2.807     0.000     0.000    -6.935
  13      -5.149     2.342     2.807    -0.000     0.000     6.935
  14      -5.149     2.342     2.807     0.000    -0.000     6.935
```

At O3, atom 9 of the table, the tensor's principal values are 30.30, 33.64 and -63.94 V/Å². As 1 V/Å² is 10²⁰ V/m², Vzz = -6.394×10²¹ V/m², and η = |3.030 − (3.364)|/6.394 = 0.05. Its coupling is C_Q = eQVzz/h = 0.02418 × (-25.6) × (-6.394) = 3.958 MHz.

| Site | Atoms | Vzz (10²¹ V/m²) | η |
| --- | --- | --- | --- |
| O1 | 4 | -0.890 ± 0.358 | 0.73 ± 0.01 |
| O2 | 4 | -5.428 ± 0.184 | 0.72 ± 0.01 |
| O3 | 2 | -6.394 ± 0.193 | 0.05 ± 0.03 |
| V1 | 4 | +0.928 ± 0.023 | 0.51 ± 0.42 |

| Site | Nucleus | C_Q (MHz) | Lines with no applied or hyperfine field (MHz) |
| --- | --- | --- | --- |
| O1 | ¹⁷O | +0.551 ± 0.222 | 0.121, 0.152 |
| O2 | ¹⁷O | +3.36 ± 0.11 | 0.73, 0.93 |
| O3 | ¹⁷O | +3.96 ± 0.12 | 0.60, 1.19 |
| V1 | ⁵¹V | -1.17 ± 0.03 | 0.14, 0.15, 0.24 |

## TiO2, a competing phase

Within 0.02 Å its space group is Pbcn, and its cell of 12 atoms has these vectors in Å, which fix x, y and z: a₁ = (-4.5346, 0.0000, 0.0000); a₂ = (0.0000, 0.0000, -4.8853); a₃ = (0.0000, -5.4972, 0.0000). Each atom's number in VASP's tables for this cell (a supercell has its own), its site and its fractional coordinates are:

```
  1 O1    0.27076 0.91924 0.88249
  2 O1    0.77076 0.08076 0.61752
  3 O1    0.22924 0.41924 0.61752
  4 O1    0.72924 0.58076 0.88249
  5 O1    0.27076 0.41924 0.11751
  6 O1    0.77076 0.58076 0.38249
  7 O1    0.22924 0.91924 0.38249
  8 O1    0.72924 0.08076 0.11751
  9 Ti1   0.50000 0.25000 0.82446
 10 Ti1   0.00000 0.75000 0.67554
 11 Ti1   0.50000 0.75000 0.17554
 12 Ti1   0.00000 0.25000 0.32446
```

| Site | Atoms in the cell | Neighbours (within 1.2 times either atom's nearest, as they are or scaled by covalent radii, with no atom but hydrogen between; a cation among anions lists only those) |
| --- | --- | --- |
| O1 | 8 | 3 Ti at 1.87–2.09 Å |
| Ti1 | 4 | 6 O at 1.87–2.09 Å |

The main run is in r²SCAN, on a 5×5×4 mesh of k-points. Its settings, its last cycles and its gradients are:

```
ENCUT = 600
LASPH = True
EDIFF = 2.4e-06
ISMEAR = 0
SIGMA = 0.03
METAGGA = R2SCAN
LEFG = True

       N       E                     dE             d eps       ncg     rms          rms(c)
DAV:   6    -0.148885481385E+03   -0.23716E-04   -0.16557E-04  6136   0.140E-01    0.598E-03
DAV:   7    -0.148885483179E+03   -0.17949E-05   -0.30269E-05  3856   0.580E-02    0.271E-03
DAV:   8    -0.148885483130E+03    0.49780E-07   -0.74329E-06  3288   0.342E-02
   1 F= -.14888548E+03 E0= -.14888548E+03  d E =-.801187E-14

Electric field gradients (V/A^2)
---------------------------------------------------------------------
 ion       V_xx      V_yy      V_zz      V_xy      V_xz      V_yz
---------------------------------------------------------------------
   1      -5.391     0.377     5.014    23.796    10.055    -3.106
   2      -5.391     0.377     5.014   -23.796   -10.055    -3.106
   3      -5.391     0.377     5.014    23.796   -10.055     3.106
   4      -5.391     0.377     5.014   -23.796    10.055     3.106
   5      -5.391     0.377     5.014   -23.796    10.055     3.106
   6      -5.391     0.377     5.014    23.796   -10.055     3.106
   7      -5.391     0.377     5.014   -23.796   -10.055    -3.106
   8      -5.391     0.377     5.014    23.796    10.055    -3.106
   9     -16.281    28.716   -12.435    -0.000     4.730    -0.000
  10     -16.281    28.716   -12.435     0.000    -4.730     0.000
  11     -16.281    28.716   -12.435    -0.000     4.730     0.000
  12     -16.281    28.716   -12.435     0.000    -4.730     0.000
```

For an error bar it is repeated in LAK, on a 5×5×4 mesh of k-points. Its settings, its last cycles and its gradients are:

```
ENCUT = 600
LASPH = True
EDIFF = 2.4e-06
ISMEAR = 0
SIGMA = 0.03
METAGGA = LAK
LEFG = True

       N       E                     dE             d eps       ncg     rms          rms(c)
DAV:   8    -0.926102364834E+02    0.25326E-04   -0.75759E-05  5472   0.970E-02    0.879E-03
DAV:   9    -0.926102323287E+02    0.41547E-05   -0.80832E-06  3344   0.480E-02    0.368E-03
DAV:  10    -0.926102321574E+02    0.17130E-06   -0.29409E-06  2608   0.310E-02
   1 F= -.92610232E+02 E0= -.92610232E+02  d E =-.304123E-55

Electric field gradients (V/A^2)
---------------------------------------------------------------------
 ion       V_xx      V_yy      V_zz      V_xy      V_xz      V_yz
---------------------------------------------------------------------
   1      -5.141     0.273     4.868    22.993    10.703    -2.961
   2      -5.141     0.273     4.868   -22.993   -10.703    -2.961
   3      -5.141     0.273     4.868    22.993   -10.703     2.961
   4      -5.141     0.273     4.868   -22.993    10.703     2.961
   5      -5.141     0.273     4.868   -22.993    10.703     2.961
   6      -5.141     0.273     4.868    22.993   -10.703     2.961
   7      -5.141     0.273     4.868   -22.993   -10.703    -2.961
   8      -5.141     0.273     4.868    22.993    10.703    -2.961
   9     -15.752    28.526   -12.774    -0.000     4.382    -0.000
  10     -15.752    28.526   -12.774     0.000    -4.382     0.000
  11     -15.752    28.526   -12.774    -0.000     4.382    -0.000
  12     -15.752    28.526   -12.774     0.000    -4.382     0.000
```

At Ti1, atom 9 of the table, the tensor's principal values are -9.25, -19.46 and 28.72 V/Å². As 1 V/Å² is 10²⁰ V/m², Vzz = 2.872×10²¹ V/m², and η = |-0.925 − (-1.946)|/2.872 = 0.36. Its coupling is C_Q = eQVzz/h = 0.02418 × (247) × (2.872) = 17.150 MHz.

| Site | Atoms | Vzz (10²¹ V/m²) | η |
| --- | --- | --- | --- |
| O1 | 8 | -2.919 ± 0.060 | 0.55 ± 0.01 |
| Ti1 | 4 | +2.872 ± 0.019 | 0.36 ± 0.03 |

| Site | Nucleus | C_Q (MHz) | Lines with no applied or hyperfine field (MHz) |
| --- | --- | --- | --- |
| O1 | ¹⁷O | +1.81 ± 0.04 | 0.35, 0.51 |
| Ti1 | ⁴⁹Ti | +17.15 ± 0.11 | 1.69, 2.33, 3.63 |

## Pictures

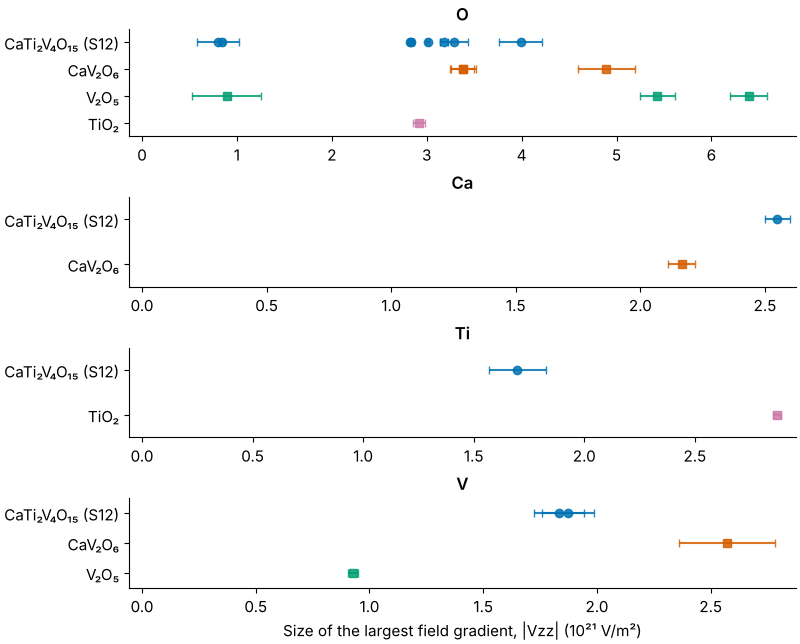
The size of the largest principal field gradient, |Vzz|, at each site of CaTi2V4O15 (S12), as circles, and of its competing phases, as squares, in VASP's r²SCAN. A bar is the change to LAK. Each element has its own scale.

## Wall times

Each is the whole time from the start to the converged result. Like runs can differ several times over from one machine to another.

```
VASP, r²SCAN, field gradients, CaTi2V4O15 (S12), 22 atoms, 600 eV, 5×3×3 k-points: 3.5 min on 16 virtual CPU cores (AMD EPYC)
VASP, LAK, field gradients, CaTi2V4O15 (S12), 22 atoms, 600 eV, 5×3×3 k-points: 6.5 min on 16 virtual CPU cores (AMD EPYC)
VASP, r²SCAN, field gradients, CaV2O6, 9 atoms, 600 eV, 7×5×4 k-points: 2.4 min on 16 virtual CPU cores (AMD EPYC)
VASP, LAK, field gradients, CaV2O6, 9 atoms, 600 eV, 7×5×4 k-points: 2.2 min on 16 virtual CPU cores (Intel(R) Xeon(R) Processor)
VASP, r²SCAN, field gradients, V2O5, 14 atoms, 600 eV, 7×6×2 k-points: 2.2 min on 16 virtual CPU cores (AMD EPYC)
VASP, LAK, field gradients, V2O5, 14 atoms, 600 eV, 7×6×2 k-points: 3.0 min on 16 virtual CPU cores (Intel(R) Xeon(R) Processor)
VASP, r²SCAN, field gradients, TiO2, 12 atoms, 600 eV, 5×5×4 k-points: 1.1 min on 16 virtual CPU cores (AMD EPYC)
VASP, LAK, field gradients, TiO2, 12 atoms, 600 eV, 5×5×4 k-points: 1.2 min on 16 virtual CPU cores (AMD EPYC)
```

Further known sources of error: the PAW files or their frozen cores.
